# Thermal expansion and heat capacity: Ce3Sc5Al8O24, polymorph F1

The nominal charges in Ce3Sc5Al8O24 are Ce +3, Sc +3, Al +3 and O -2.

The phonons here are calculated in the learned interatomic potential that was used for the structure search.

A harmonic crystal doesn't expand. A real one does because its frequencies change with strain, so that straining it can lower the phonons' free energy at the cost of some elastic energy. Two routes are taken. The first expands to first order about the static structure, which gives every direction. The second finds the least of the free energy over several volumes, which also gives the bulk modulus against temperature, but it keeps the static shape of the cell at each volume. Neither includes the change of frequency that the phonons' own amplitudes bring.

Polymorph F1's values are those of ordering S1 (P1, 40 atoms) alone. It stands for 100% of the weight at 300 K, which is its own and that of any other orderings that weren't calculated and are assigned to it. It is periodic, so disorder among the sites isn't included.

## Polymorph F1

The ordering (P1, 40 atoms) was taken from DFT and relaxed again in the learned potential, since phonons need a structure at rest in the forces that are used. Its volume went from 11.963 to 11.916 Å³ per atom, a change of −0.4%, and the furthest that an atom moved within the cell was 0.036 Å. The conventional cell is then a = 6.724, b = 7.847 and c = 9.416 Å, with α = 101.7°, β = 100.7° and γ = 92.1°.

The force constants come from moving each of the 40 atoms of the primitive cell by ±0.02 Å along three axes, in a supercell of 3440 atoms whose shortest repeat is 35.1 Å. On a mesh of 8×8×6 wave vectors, which avoids Γ, the frequencies reach 27.38 THz and average 12.76 THz. The lowest is 0.45 THz, so none is imaginary.

The mesh's modes are spread as follows, per atom of the crystal. Each mode is divided among the elements by their shares of its kinetic energy.

| Frequency (THz) | All | O | Al | Sc | Ce |
| --- | --- | --- | --- | --- | --- |
| 0.00 to 0.91 | 0.0010 | 0.0003 | 0.0002 | 0.0002 | 0.0004 |
| 0.91 to 1.83 | 0.0104 | 0.0030 | 0.0016 | 0.0018 | 0.0040 |
| 1.83 to 2.74 | 0.0633 | 0.0153 | 0.0067 | 0.0096 | 0.0316 |
| 2.74 to 3.65 | 0.1296 | 0.0279 | 0.0103 | 0.0219 | 0.0696 |
| 3.65 to 4.56 | 0.1190 | 0.0299 | 0.0103 | 0.0272 | 0.0517 |
| 4.56 to 5.48 | 0.1350 | 0.0509 | 0.0201 | 0.0401 | 0.0240 |
| 5.48 to 6.39 | 0.1156 | 0.0476 | 0.0252 | 0.0288 | 0.0140 |
| 6.39 to 7.30 | 0.1368 | 0.0653 | 0.0299 | 0.0341 | 0.0075 |
| 7.30 to 8.22 | 0.1405 | 0.0797 | 0.0278 | 0.0278 | 0.0051 |
| 8.22 to 9.13 | 0.1876 | 0.1217 | 0.0335 | 0.0266 | 0.0058 |
| 9.13 to 10.04 | 0.1832 | 0.1207 | 0.0279 | 0.0310 | 0.0037 |
| 10.04 to 10.95 | 0.2004 | 0.1394 | 0.0285 | 0.0301 | 0.0023 |
| 10.95 to 11.87 | 0.1574 | 0.1140 | 0.0229 | 0.0194 | 0.0011 |
| 11.87 to 12.78 | 0.1385 | 0.1010 | 0.0230 | 0.0138 | 0.0007 |
| 12.78 to 13.69 | 0.1518 | 0.1048 | 0.0263 | 0.0199 | 0.0008 |
| 13.69 to 14.60 | 0.1273 | 0.0858 | 0.0277 | 0.0133 | 0.0005 |
| 14.60 to 15.52 | 0.0962 | 0.0674 | 0.0205 | 0.0079 | 0.0005 |
| 15.52 to 16.43 | 0.0764 | 0.0556 | 0.0141 | 0.0064 | 0.0003 |
| 16.43 to 17.34 | 0.0746 | 0.0448 | 0.0249 | 0.0047 | 0.0003 |
| 17.34 to 18.26 | 0.0829 | 0.0457 | 0.0332 | 0.0036 | 0.0004 |
| 18.26 to 19.17 | 0.0517 | 0.0287 | 0.0210 | 0.0019 | 0.0001 |
| 19.17 to 20.08 | 0.0204 | 0.0113 | 0.0084 | 0.0007 | 0.0000 |
| 20.99 to 21.91 | 0.0788 | 0.0585 | 0.0196 | 0.0005 | 0.0000 |
| 21.91 to 22.82 | 0.1143 | 0.0809 | 0.0329 | 0.0005 | 0.0001 |
| 22.82 to 23.73 | 0.1225 | 0.0865 | 0.0355 | 0.0005 | 0.0001 |
| 23.73 to 24.65 | 0.1217 | 0.0914 | 0.0294 | 0.0008 | 0.0002 |
| 24.65 to 25.56 | 0.0770 | 0.0593 | 0.0166 | 0.0010 | 0.0001 |
| 25.56 to 26.47 | 0.0326 | 0.0236 | 0.0085 | 0.0003 | 0.0000 |
| 26.47 to 27.38 | 0.0531 | 0.0390 | 0.0135 | 0.0005 | 0.0001 |

### Heat capacity and entropy

With x = hν/kT, a mode adds k·x²eˣ/(eˣ − 1)² to the heat capacity, k[x/(eˣ − 1) − ln(1 − e⁻ˣ)] to the entropy, and hν/2 + kT ln(1 − e⁻ˣ) to the free energy. These are averaged over the mesh, and given per atom. The mean square frequency is 209.07 THz², which corresponds to a Debye temperature of (h/k)·√(5⟨ν²⟩/3) = 896 K.

| T (K) | Free energy (meV) | Energy (meV) | Entropy (k) | Cv (k) | Cv (J/(g K)) |
| --- | --- | --- | --- | --- | --- |
| 0 | 79.15 | 79.15 | 0.0000 | 0.0000 | 0.0000 |
| 30 | 79.13 | 79.18 | 0.0189 | 0.0619 | 0.0165 |
| 40 | 79.11 | 79.26 | 0.0456 | 0.1292 | 0.0345 |
| 50 | 79.05 | 79.41 | 0.0828 | 0.2097 | 0.0560 |
| 75 | 78.74 | 80.11 | 0.2112 | 0.4457 | 0.1191 |
| 100 | 78.12 | 81.35 | 0.3746 | 0.7035 | 0.1879 |
| 125 | 77.12 | 83.14 | 0.5589 | 0.9559 | 0.2554 |
| 150 | 75.70 | 85.45 | 0.7541 | 1.1888 | 0.3176 |
| 200 | 71.59 | 91.45 | 1.1523 | 1.5819 | 0.4226 |
| 250 | 65.79 | 98.95 | 1.5393 | 1.8842 | 0.5033 |
| 300 | 58.36 | 107.58 | 1.9040 | 2.1126 | 0.5644 |
| 350 | 49.42 | 117.08 | 2.2432 | 2.2848 | 0.6104 |
| 400 | 39.07 | 127.21 | 2.5572 | 2.4153 | 0.6452 |
| 450 | 27.42 | 137.85 | 2.8478 | 2.5155 | 0.6720 |
| 500 | 14.56 | 148.86 | 3.1170 | 2.5933 | 0.6928 |
| 600 | −14.43 | 171.72 | 3.6003 | 2.7035 | 0.7222 |
| 700 | −47.32 | 195.34 | 4.0228 | 2.7754 | 0.7414 |
| 800 | −83.63 | 219.49 | 4.3968 | 2.8245 | 0.7545 |
| 900 | −122.98 | 243.98 | 4.7316 | 2.8594 | 0.7639 |
| 1000 | −165.08 | 268.74 | 5.0343 | 2.8849 | 0.7707 |

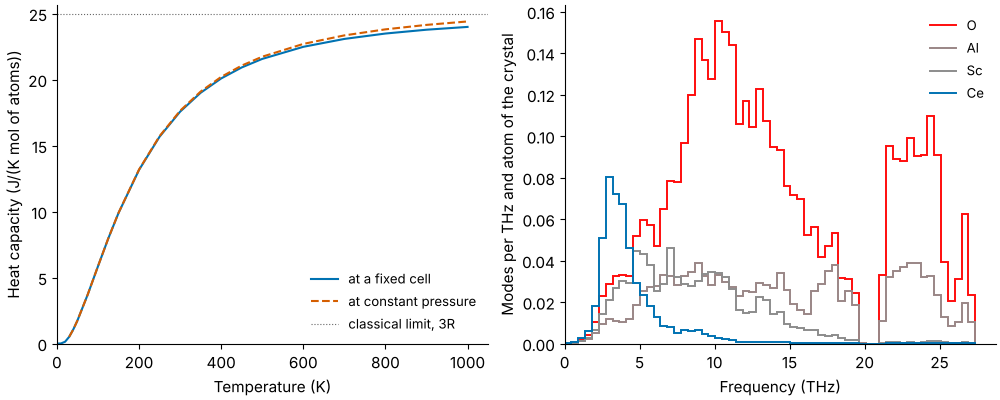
The lattice's heat capacity in F1 (left), and the density of the phonons from which it comes, divided among the elements by their shares of each mode's kinetic energy (right).

### Stiffness

The cell was strained by ±0.6% in each of the six Voigt directions, with shears as engineering strains, and its atoms were relaxed each time. x, y and z are the Cartesian axes in which the conventional cell's unit vectors are a = (1.000, 0.000, −0.001), b = (−0.036, 0.999, 0.000), c = (−0.184, −0.209, 0.960). Stresses are in GPa, and positive in tension.

| Strain | xx | yy | zz | yz | xz | xy | Energy (meV/atom) | Largest shift (Å) |
| --- | --- | --- | --- | --- | --- | --- | --- | --- |
| +xx | 1.379 | 0.469 | 0.459 | 0.006 | 0.026 | 0.059 | 0.316 | 0.026 |
| −xx | −1.445 | −0.491 | −0.484 | −0.013 | −0.011 | −0.049 | 0.326 | 0.023 |
| +yy | 0.474 | 1.568 | 0.592 | 0.075 | −0.063 | 0.017 | 0.355 | 0.024 |
| −yy | −0.486 | −1.574 | −0.620 | −0.075 | 0.069 | −0.025 | 0.357 | 0.029 |
| +zz | 0.465 | 0.593 | 1.398 | 0.077 | 0.060 | 0.095 | 0.321 | 0.022 |
| −zz | −0.479 | −0.619 | −1.475 | −0.073 | −0.052 | −0.098 | 0.332 | 0.020 |
| +yz | 0.006 | 0.074 | 0.074 | 0.548 | 0.023 | 0.013 | 0.127 | 0.008 |
| −yz | −0.014 | −0.077 | −0.075 | −0.544 | −0.021 | −0.010 | 0.127 | 0.008 |
| +xz | 0.018 | −0.067 | 0.057 | 0.022 | 0.366 | 0.047 | 0.087 | 0.019 |
| −xz | −0.019 | 0.065 | −0.055 | −0.022 | −0.354 | −0.041 | 0.085 | 0.022 |
| +xy | 0.052 | 0.020 | 0.094 | 0.009 | 0.045 | 0.386 | 0.091 | 0.010 |
| −xy | −0.055 | −0.022 | −0.099 | −0.014 | −0.043 | −0.381 | 0.090 | 0.011 |

Each column of the stiffness is the difference between two such stresses over 0.012. So C₁₁ = (1.379 − (−1.445))/0.012 = 235.4 GPa. Making the matrix symmetric and giving it the relaxed structure's symmetry changes no entry by more than 0.1 GPa.

| C (GPa) | xx | yy | zz | yz | xz | xy |
| --- | --- | --- | --- | --- | --- | --- |
| xx | 235.4 | 80.0 | 78.6 | 1.6 | 3.1 | 9.0 |
| yy | 80.0 | 261.8 | 101.0 | 12.6 | −11.0 | 3.5 |
| zz | 78.6 | 101.0 | 239.5 | 12.4 | 9.3 | 16.1 |
| yz | 1.6 | 12.6 | 12.4 | 91.0 | 3.7 | 1.9 |
| xz | 3.1 | −11.0 | 9.3 | 3.7 | 60.0 | 7.3 |
| xy | 9.0 | 3.5 | 16.1 | 1.9 | 7.3 | 63.8 |

Its least eigenvalue is 53.6 GPa, so it resists every strain. Its inverse is the compliance S, and one over the sum of S's upper left nine entries is the static bulk modulus under even pressure, 136.5 GPa.

### Grüneisen parameters

The force constants were calculated again in each of the twelve strained cells. A mode with eigenvector e and angular frequency ω then has γᵢ = −⟨e|∂D/∂εᵢ|e⟩/(2ω²) = −∂ln ω/∂εᵢ, where D is the dynamical matrix, and its volume parameter is the mean of γ along x, y and z. The optical modes at Γ are these. Modes within 0.005 THz share their mean. No separate long-range electric term is added to the phonons, so the splitting of longitudinal from transverse optical modes is missing at Γ and rough near it.

| Mode | THz | Mostly | γ xx | γ yy | γ zz | γ volume |
| --- | --- | --- | --- | --- | --- | --- |
| 4 | 2.45 | Ce 73% | −1.68 | −1.05 | −0.39 | −1.04 |
| 5 | 2.82 | Ce 45% | 2.30 | 1.09 | 1.40 | 1.60 |
| 6 | 2.98 | Ce 71% | 0.96 | 0.58 | 1.67 | 1.07 |
| 7 | 3.30 | Ce 46% | −0.98 | 0.74 | −0.24 | −0.16 |
| 8 | 3.50 | O 44% | −2.26 | −5.78 | 1.41 | −2.21 |
| 9 | 3.65 | Sc 41% | −0.92 | −1.73 | −1.04 | −1.23 |
| 10 | 3.75 | Sc 31% | 0.85 | 0.21 | 3.25 | 1.44 |
| 11 | 3.94 | Ce 75% | 1.50 | 1.55 | 1.83 | 1.63 |
| 12 | 4.23 | Ce 77% | 0.77 | 1.60 | 0.96 | 1.11 |
| 13 | 4.35 | Ce 62% | 0.02 | 0.40 | 1.33 | 0.58 |
| 14 | 4.49 | O 38% | 1.58 | 1.18 | 0.75 | 1.17 |
| 15 | 4.81 | Sc 33% | 0.47 | 0.63 | 2.85 | 1.32 |
| 16 | 4.98 | Sc 48% | 0.37 | 1.17 | 2.42 | 1.32 |
| 17 | 5.08 | Ce 34% | 0.97 | 1.05 | 0.83 | 0.95 |
| 18 | 5.22 | O 42% | 0.57 | 1.03 | 1.20 | 0.94 |
| 19 | 5.39 | Ce 32% | 0.56 | 1.13 | 1.06 | 0.92 |
| 20 | 5.55 | O 50% | 0.58 | 0.72 | 0.48 | 0.59 |
| 21 | 5.63 | O 44% | 0.25 | 0.61 | 0.42 | 0.43 |
| 22 | 6.03 | O 42% | 0.10 | 0.62 | 0.62 | 0.45 |
| 23 | 6.31 | O 52% | 0.84 | 0.86 | 0.42 | 0.71 |
| 24 | 6.31 | O 49% | 0.84 | 0.86 | 0.42 | 0.71 |
| 25 | 6.77 | O 52% | −0.04 | −0.35 | 0.17 | −0.07 |
| 26 | 6.88 | O 64% | 0.36 | 0.36 | 0.67 | 0.46 |
| 27 | 6.96 | Sc 36% | 0.28 | 0.39 | 0.56 | 0.41 |
| 28 | 7.22 | O 59% | −0.07 | 0.27 | 0.00 | 0.07 |
| 29 | 7.42 | O 52% | 0.55 | 0.72 | 0.61 | 0.63 |
| 30 | 7.45 | O 52% | 0.34 | 0.59 | 0.66 | 0.53 |
| 31 | 7.66 | O 58% | −0.02 | 0.49 | 0.80 | 0.42 |
| 32 | 7.80 | O 58% | 0.69 | 0.57 | 1.40 | 0.89 |
| 33 | 7.90 | O 50% | 0.85 | 1.00 | 1.31 | 1.05 |
| 34 | 8.26 | O 52% | 0.82 | 0.86 | 1.65 | 1.11 |
| 35 | 8.34 | O 60% | 0.44 | 0.76 | 1.43 | 0.88 |
| 36 | 8.38 | O 67% | 0.99 | 0.90 | 1.03 | 0.97 |
| 37 | 8.48 | O 67% | 0.87 | 0.92 | 1.32 | 1.04 |
| 38 | 8.73 | O 60% | 0.99 | 0.64 | 0.68 | 0.77 |
| 39 | 8.87 | O 61% | 0.96 | 1.09 | 1.00 | 1.02 |
| 40 | 8.89 | O 67% | 0.68 | 0.48 | 0.73 | 0.63 |
| 41 | 9.07 | O 62% | 1.59 | 0.94 | 1.49 | 1.34 |
| 42 | 9.10 | O 68% | 1.00 | 1.00 | 1.15 | 1.05 |
| 43 | 9.18 | O 72% | 0.59 | 0.90 | 0.87 | 0.79 |
| 44 | 9.22 | O 73% | 0.78 | 1.12 | 0.91 | 0.94 |
| 45 | 9.46 | O 66% | 1.46 | 1.44 | 1.25 | 1.38 |
| 46 | 9.51 | O 71% | 1.21 | 1.41 | 1.13 | 1.25 |
| 47 | 9.68 | O 43% | 0.55 | 0.66 | 0.75 | 0.65 |
| 48 | 9.77 | O 53% | 0.58 | 0.55 | 0.92 | 0.68 |
| 49 | 9.85 | O 54% | 1.08 | 0.59 | 0.58 | 0.75 |
| 50 | 10.04 | O 82% | 0.77 | 0.80 | 0.84 | 0.80 |
| 51 | 10.16 | O 75% | 1.85 | 1.32 | 1.03 | 1.40 |
| 52 | 10.27 | O 84% | 0.65 | 0.62 | 0.86 | 0.71 |
| 53 | 10.38 | O 75% | 0.95 | 0.51 | 1.06 | 0.84 |
| 54 | 10.51 | O 55% | 0.59 | 1.02 | 0.95 | 0.85 |
| 55 | 10.61 | O 72% | 1.48 | 0.89 | 1.17 | 1.18 |
| 56 | 10.72 | O 72% | 1.13 | 0.96 | 1.01 | 1.03 |
| 57 | 10.87 | O 79% | 1.29 | 0.85 | 0.73 | 0.96 |
| 58 | 11.02 | O 78% | 1.22 | 1.07 | 1.08 | 1.12 |
| 59 | 11.15 | O 65% | 0.93 | 1.11 | 1.36 | 1.13 |
| 60 | 11.18 | O 76% | 1.21 | 0.74 | 0.93 | 0.96 |
| 61 | 11.24 | O 72% | 0.98 | 0.83 | 0.61 | 0.81 |
| 62 | 11.36 | O 78% | 0.79 | 1.03 | 1.13 | 0.98 |
| 63 | 11.67 | O 80% | 0.60 | 1.03 | 0.87 | 0.83 |
| 64 | 11.77 | O 79% | 1.06 | 1.03 | 0.79 | 0.96 |
| 65 | 12.04 | O 54% | 0.80 | 0.66 | 0.49 | 0.65 |
| 66 | 12.20 | O 64% | 0.57 | 0.59 | 0.47 | 0.54 |
| 67 | 12.33 | O 83% | 0.81 | 1.03 | 1.00 | 0.95 |
| 68 | 12.52 | O 85% | 0.86 | 1.00 | 0.93 | 0.93 |
| 69 | 12.81 | O 78% | 0.70 | 1.22 | 1.14 | 1.02 |
| 70 | 12.88 | O 70% | 0.67 | 1.19 | 0.88 | 0.91 |
| 71 | 13.02 | O 69% | 1.03 | 0.96 | 0.87 | 0.95 |
| 72 | 13.08 | O 86% | 0.58 | 0.94 | 1.14 | 0.89 |
| 73 | 13.25 | O 61% | 0.93 | 1.15 | 0.78 | 0.95 |
| 74 | 13.28 | O 66% | 0.75 | 0.80 | 0.85 | 0.80 |
| 75 | 13.43 | O 45% | 0.79 | 1.42 | 1.08 | 1.09 |
| 76 | 13.84 | O 72% | 0.24 | 0.47 | 0.50 | 0.40 |
| 77 | 14.02 | O 86% | 0.67 | 1.23 | 0.99 | 0.96 |
| 78 | 14.41 | O 68% | 0.62 | 0.75 | 0.82 | 0.73 |
| 79 | 14.47 | O 55% | 0.51 | 0.99 | 0.83 | 0.78 |
| 80 | 14.74 | O 50% | 0.69 | 0.67 | 0.49 | 0.62 |
| 81 | 15.09 | O 72% | 0.69 | 0.67 | 0.83 | 0.73 |
| 82 | 15.18 | O 66% | 0.71 | 0.52 | 0.51 | 0.58 |
| 83 | 15.31 | O 77% | 0.62 | 0.89 | 0.61 | 0.71 |
| 84 | 15.52 | O 74% | 0.66 | 0.73 | 0.67 | 0.68 |
| 85 | 15.86 | O 74% | 0.93 | 0.68 | 0.54 | 0.72 |
| 86 | 15.96 | O 71% | 0.64 | 0.64 | 0.80 | 0.69 |
| 87 | 16.13 | O 77% | 0.62 | 0.87 | 0.69 | 0.73 |
| 88 | 16.29 | O 59% | 0.62 | 0.76 | 1.10 | 0.83 |
| 89 | 16.72 | O 59% | 0.50 | 0.77 | 0.88 | 0.71 |
| 90 | 17.03 | Al 47% | 0.45 | 0.88 | 0.66 | 0.67 |
| 91 | 17.55 | O 54% | 0.42 | 0.55 | 1.04 | 0.67 |
| 92 | 17.67 | O 55% | 0.23 | 0.33 | 0.97 | 0.51 |
| 93 | 17.95 | Al 52% | 0.31 | 0.90 | 0.59 | 0.60 |
| 94 | 18.44 | O 63% | 0.60 | 0.88 | 0.71 | 0.73 |
| 95 | 18.62 | O 54% | 0.46 | 0.64 | 1.00 | 0.70 |
| 96 | 19.18 | O 55% | 0.27 | 0.52 | 0.64 | 0.47 |
| 97 | 21.04 | O 75% | 1.87 | 1.78 | 1.49 | 1.71 |
| 98 | 21.45 | O 81% | 1.47 | 1.78 | 1.07 | 1.44 |
| 99 | 21.69 | O 69% | 1.45 | 1.68 | 1.11 | 1.42 |
| 100 | 21.82 | O 70% | 1.39 | 1.74 | 1.06 | 1.40 |
| 101 | 22.04 | O 70% | 1.28 | 1.49 | 1.10 | 1.29 |
| 102 | 22.42 | O 66% | 1.46 | 1.51 | 1.08 | 1.35 |
| 103 | 22.48 | O 68% | 1.22 | 1.58 | 0.97 | 1.26 |
| 104 | 22.72 | O 68% | 1.29 | 1.35 | 0.86 | 1.17 |
| 105 | 22.87 | O 73% | 1.07 | 1.43 | 0.80 | 1.10 |
| 106 | 22.94 | O 75% | 0.71 | 1.07 | 0.63 | 0.80 |
| 107 | 23.19 | O 71% | 1.39 | 1.11 | 1.14 | 1.21 |
| 108 | 23.39 | O 69% | 1.29 | 1.23 | 1.03 | 1.18 |
| 109 | 23.75 | O 66% | 1.19 | 1.13 | 0.92 | 1.08 |
| 110 | 23.95 | O 71% | 0.87 | 0.94 | 0.84 | 0.88 |
| 111 | 24.03 | O 77% | 0.89 | 1.19 | 0.36 | 0.81 |
| 112 | 24.10 | O 78% | 0.63 | 0.97 | 0.86 | 0.82 |
| 113 | 24.54 | O 70% | 0.99 | 1.19 | 0.71 | 0.96 |
| 114 | 24.66 | O 76% | 0.86 | 1.07 | 0.52 | 0.82 |
| 115 | 24.71 | O 80% | 0.24 | 0.82 | 0.77 | 0.61 |
| 116 | 24.86 | O 81% | 0.94 | 0.97 | 0.70 | 0.87 |
| 117 | 25.03 | O 77% | 0.63 | 1.03 | 0.62 | 0.76 |
| 118 | 25.56 | O 71% | 0.64 | 0.83 | 0.82 | 0.76 |
| 119 | 26.41 | O 80% | 0.47 | 0.81 | 0.74 | 0.68 |
| 120 | 26.69 | O 78% | 0.52 | 0.78 | 0.80 | 0.70 |

Over the whole mesh, with the branches numbered by frequency at each wave vector:

| Branch | Range (THz) | Mean γ | Its standard deviation | Heat capacity at 300 K (k) | Mostly |
| --- | --- | --- | --- | --- | --- |
| 1 | 0.45 to 2.54 | 1.15 | 2.55 | 0.991 | Ce 42% |
| 2 | 0.57 to 2.83 | 0.33 | 1.78 | 0.989 | Ce 45% |
| 3 | 0.97 to 2.98 | 0.28 | 1.03 | 0.986 | Ce 57% |
| 4 | 2.43 to 3.11 | 0.06 | 0.98 | 0.983 | Ce 60% |
| 5 | 2.68 to 3.27 | 0.69 | 0.77 | 0.981 | Ce 60% |
| 6 | 2.82 to 3.41 | 0.59 | 0.77 | 0.979 | Ce 54% |
| 7 | 3.04 to 3.54 | 0.19 | 0.74 | 0.976 | Ce 50% |
| 8 | 3.31 to 3.70 | 0.24 | 0.74 | 0.974 | Ce 48% |
| 9 | 3.48 to 3.91 | 0.51 | 0.74 | 0.971 | Ce 50% |
| 10 | 3.64 to 4.10 | 0.53 | 0.71 | 0.968 | Ce 47% |
| 11 | 3.80 to 4.41 | 0.70 | 0.60 | 0.965 | Ce 44% |
| 12 | 3.84 to 4.50 | 0.61 | 0.61 | 0.962 | Ce 43% |
| 13 | 4.20 to 4.79 | 0.82 | 0.35 | 0.959 | Ce 33% |
| 14 | 4.33 to 4.90 | 0.89 | 0.42 | 0.955 | O 36% |
| 15 | 4.49 to 5.07 | 1.00 | 0.30 | 0.951 | O 37% |
| 16 | 4.74 to 5.24 | 1.05 | 0.35 | 0.948 | O 38% |
| 17 | 4.91 to 5.37 | 0.77 | 0.26 | 0.945 | O 40% |
| 18 | 5.04 to 5.61 | 0.72 | 0.25 | 0.941 | O 40% |
| 19 | 5.18 to 5.73 | 0.59 | 0.22 | 0.938 | O 38% |
| 20 | 5.45 to 5.88 | 0.71 | 0.22 | 0.934 | O 41% |
| 21 | 5.66 to 6.01 | 0.73 | 0.19 | 0.930 | O 41% |
| 22 | 5.88 to 6.25 | 0.76 | 0.17 | 0.926 | O 39% |
| 23 | 6.09 to 6.48 | 0.75 | 0.16 | 0.920 | O 45% |
| 24 | 6.33 to 6.68 | 0.62 | 0.18 | 0.915 | O 48% |
| 25 | 6.54 to 6.80 | 0.56 | 0.23 | 0.910 | O 48% |
| 26 | 6.70 to 7.06 | 0.52 | 0.21 | 0.905 | O 46% |
| 27 | 6.83 to 7.27 | 0.59 | 0.17 | 0.901 | O 47% |
| 28 | 6.96 to 7.40 | 0.59 | 0.22 | 0.897 | O 49% |
| 29 | 7.04 to 7.66 | 0.60 | 0.18 | 0.893 | O 51% |
| 30 | 7.25 to 7.76 | 0.70 | 0.16 | 0.888 | O 54% |
| 31 | 7.41 to 7.92 | 0.74 | 0.18 | 0.884 | O 56% |
| 32 | 7.54 to 8.10 | 0.82 | 0.15 | 0.879 | O 57% |
| 33 | 7.82 to 8.27 | 0.88 | 0.13 | 0.874 | O 59% |
| 34 | 7.89 to 8.35 | 0.90 | 0.11 | 0.870 | O 60% |
| 35 | 8.11 to 8.49 | 0.91 | 0.13 | 0.866 | O 62% |
| 36 | 8.21 to 8.64 | 0.86 | 0.13 | 0.862 | O 64% |
| 37 | 8.33 to 8.70 | 0.88 | 0.12 | 0.858 | O 64% |
| 38 | 8.46 to 8.85 | 0.88 | 0.11 | 0.854 | O 65% |
| 39 | 8.60 to 8.95 | 0.92 | 0.12 | 0.850 | O 65% |
| 40 | 8.74 to 9.04 | 0.96 | 0.13 | 0.847 | O 66% |
| 41 | 8.82 to 9.19 | 0.97 | 0.12 | 0.844 | O 67% |
| 42 | 8.95 to 9.34 | 0.96 | 0.14 | 0.840 | O 66% |
| 43 | 9.12 to 9.46 | 0.96 | 0.15 | 0.836 | O 66% |
| 44 | 9.20 to 9.53 | 1.01 | 0.14 | 0.832 | O 66% |
| 45 | 9.35 to 9.68 | 1.00 | 0.15 | 0.828 | O 66% |
| 46 | 9.44 to 9.78 | 0.99 | 0.14 | 0.825 | O 66% |
| 47 | 9.56 to 9.89 | 1.02 | 0.16 | 0.820 | O 66% |
| 48 | 9.67 to 10.02 | 1.01 | 0.17 | 0.816 | O 66% |
| 49 | 9.82 to 10.15 | 0.99 | 0.15 | 0.812 | O 66% |
| 50 | 9.89 to 10.26 | 1.00 | 0.13 | 0.808 | O 67% |
| 51 | 10.05 to 10.39 | 0.95 | 0.13 | 0.804 | O 69% |
| 52 | 10.21 to 10.47 | 0.96 | 0.13 | 0.800 | O 70% |
| 53 | 10.31 to 10.60 | 0.94 | 0.13 | 0.797 | O 70% |
| 54 | 10.43 to 10.75 | 0.91 | 0.12 | 0.793 | O 70% |
| 55 | 10.51 to 10.83 | 0.94 | 0.13 | 0.789 | O 70% |
| 56 | 10.60 to 10.95 | 0.89 | 0.15 | 0.785 | O 70% |
| 57 | 10.77 to 11.04 | 0.87 | 0.13 | 0.781 | O 70% |
| 58 | 10.91 to 11.16 | 0.85 | 0.11 | 0.776 | O 71% |
| 59 | 10.98 to 11.27 | 0.83 | 0.10 | 0.772 | O 72% |
| 60 | 11.08 to 11.44 | 0.85 | 0.14 | 0.768 | O 72% |
| 61 | 11.26 to 11.60 | 0.87 | 0.17 | 0.763 | O 74% |
| 62 | 11.37 to 11.80 | 0.88 | 0.18 | 0.758 | O 72% |
| 63 | 11.56 to 12.03 | 0.76 | 0.11 | 0.751 | O 73% |
| 64 | 11.67 to 12.13 | 0.76 | 0.14 | 0.745 | O 73% |
| 65 | 11.91 to 12.30 | 0.87 | 0.13 | 0.740 | O 76% |
| 66 | 12.10 to 12.42 | 0.87 | 0.13 | 0.734 | O 73% |
| 67 | 12.22 to 12.55 | 0.84 | 0.13 | 0.728 | O 71% |
| 68 | 12.39 to 12.77 | 0.84 | 0.13 | 0.722 | O 71% |
| 69 | 12.59 to 12.98 | 0.89 | 0.10 | 0.715 | O 73% |
| 70 | 12.75 to 13.05 | 0.90 | 0.08 | 0.709 | O 71% |
| 71 | 12.83 to 13.22 | 0.91 | 0.10 | 0.705 | O 68% |
| 72 | 12.91 to 13.40 | 0.93 | 0.11 | 0.700 | O 69% |
| 73 | 13.10 to 13.69 | 0.94 | 0.12 | 0.695 | O 68% |
| 74 | 13.29 to 13.71 | 0.89 | 0.13 | 0.689 | O 69% |
| 75 | 13.46 to 13.90 | 0.82 | 0.11 | 0.682 | O 68% |
| 76 | 13.59 to 14.15 | 0.80 | 0.11 | 0.675 | O 70% |
| 77 | 13.75 to 14.33 | 0.76 | 0.09 | 0.668 | O 69% |
| 78 | 13.95 to 14.58 | 0.74 | 0.08 | 0.662 | O 67% |
| 79 | 14.08 to 14.75 | 0.70 | 0.09 | 0.656 | O 65% |
| 80 | 14.24 to 14.86 | 0.68 | 0.07 | 0.649 | O 65% |
| 81 | 14.44 to 15.09 | 0.67 | 0.08 | 0.642 | O 66% |
| 82 | 14.63 to 15.38 | 0.69 | 0.13 | 0.633 | O 69% |
| 83 | 14.75 to 15.66 | 0.71 | 0.10 | 0.625 | O 71% |
| 84 | 15.08 to 15.84 | 0.76 | 0.11 | 0.615 | O 74% |
| 85 | 15.24 to 16.14 | 0.74 | 0.09 | 0.606 | O 74% |
| 86 | 15.55 to 16.55 | 0.75 | 0.09 | 0.596 | O 73% |
| 87 | 15.97 to 16.73 | 0.76 | 0.07 | 0.582 | O 70% |
| 88 | 16.28 to 17.20 | 0.71 | 0.07 | 0.573 | O 65% |
| 89 | 16.61 to 17.34 | 0.67 | 0.05 | 0.562 | O 58% |
| 90 | 16.80 to 17.56 | 0.70 | 0.05 | 0.550 | O 56% |
| 91 | 17.14 to 17.86 | 0.67 | 0.05 | 0.539 | O 54% |
| 92 | 17.63 to 18.03 | 0.65 | 0.05 | 0.529 | O 56% |
| 93 | 17.80 to 18.25 | 0.68 | 0.04 | 0.521 | O 55% |
| 94 | 18.07 to 18.72 | 0.74 | 0.06 | 0.508 | O 58% |
| 95 | 18.63 to 19.12 | 0.62 | 0.07 | 0.494 | O 54% |
| 96 | 18.96 to 19.63 | 0.56 | 0.04 | 0.477 | O 55% |
| 97 | 21.06 to 21.50 | 1.63 | 0.05 | 0.412 | O 74% |
| 98 | 21.47 to 21.78 | 1.45 | 0.03 | 0.402 | O 76% |
| 99 | 21.70 to 21.97 | 1.39 | 0.02 | 0.395 | O 72% |
| 100 | 21.84 to 22.17 | 1.37 | 0.05 | 0.390 | O 72% |
| 101 | 22.02 to 22.34 | 1.29 | 0.04 | 0.383 | O 71% |
| 102 | 22.22 to 22.58 | 1.30 | 0.06 | 0.378 | O 70% |
| 103 | 22.43 to 22.83 | 1.21 | 0.09 | 0.371 | O 70% |
| 104 | 22.68 to 22.89 | 1.02 | 0.08 | 0.366 | O 72% |
| 105 | 22.84 to 23.08 | 1.06 | 0.08 | 0.361 | O 72% |
| 106 | 22.95 to 23.26 | 1.11 | 0.13 | 0.356 | O 71% |
| 107 | 23.12 to 23.48 | 1.18 | 0.07 | 0.350 | O 69% |
| 108 | 23.37 to 23.75 | 1.11 | 0.08 | 0.345 | O 70% |
| 109 | 23.54 to 23.84 | 1.07 | 0.06 | 0.339 | O 70% |
| 110 | 23.73 to 24.15 | 0.91 | 0.08 | 0.334 | O 73% |
| 111 | 23.88 to 24.32 | 0.85 | 0.05 | 0.328 | O 76% |
| 112 | 24.09 to 24.44 | 0.81 | 0.08 | 0.323 | O 75% |
| 113 | 24.33 to 24.61 | 0.76 | 0.06 | 0.318 | O 77% |
| 114 | 24.48 to 24.80 | 0.70 | 0.11 | 0.313 | O 78% |
| 115 | 24.70 to 25.05 | 0.64 | 0.11 | 0.308 | O 79% |
| 116 | 24.88 to 25.26 | 0.73 | 0.06 | 0.302 | O 77% |
| 117 | 25.05 to 26.19 | 0.84 | 0.09 | 0.290 | O 72% |
| 118 | 25.54 to 26.62 | 0.81 | 0.07 | 0.273 | O 74% |
| 119 | 26.42 to 26.82 | 0.70 | 0.04 | 0.264 | O 76% |
| 120 | 26.68 to 27.38 | 0.78 | 0.10 | 0.256 | O 70% |

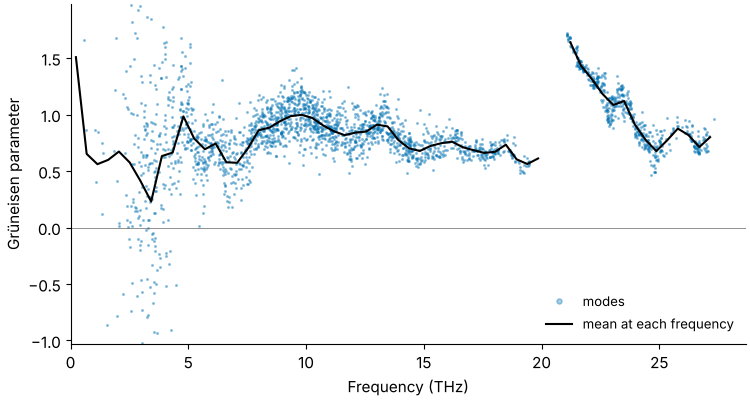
The volume Grüneisen parameters of 2,500 modes of F1 picked at random from the mesh, of which 36 lie outside the plot. A positive one softens as the crystal swells. Modes with a negative one hold 3.9% of the heat capacity at 300 K.

### Expansion to first order

Warming at a fixed cell builds up a thermal pressure, positive in compression, whose slope with temperature is Σ c·γᵢ/V over the modes, where c is a mode's heat capacity. Letting the cell yield turns that into α = S·Σ c·γ/V. At 300 K, Cv = 2.1126 k per atom and V = 11.916 Å³ per atom, so Cv/V = 2.4477 MPa/K.

| Direction | γ, weighted by heat capacity | Thermal pressure's slope (MPa/K) | α (10⁻⁶/K) |
| --- | --- | --- | --- |
| xx | 0.739 | 1.808 | 4.59 |
| yy | 0.711 | 1.739 | 2.25 |
| zz | 0.940 | 2.301 | 7.72 |
| yz | −0.017 | −0.042 | −1.64 |
| xz | −0.087 | −0.213 | −3.87 |
| xy | −0.070 | −0.170 | −4.88 |

The first three add up to a volume coefficient of 14.6×10⁻⁶/K, and the shears are engineering strains. The tensor's principal values are 0.3, 5.6, 8.7×10⁻⁶/K. Zero-point motion alone swells the static cell by 0.66% in volume. The heat capacity at constant pressure adds T·V·α·C·α, which is 0.0082 k per atom at 300 K.

| T (K) | γ = αBV/Cv | α along a (10⁻⁶/K) | along b | along c | α volume | Volume over the static one (%) | Cp (J/(K mol of atoms)) |
| --- | --- | --- | --- | --- | --- | --- | --- |
| 30 | 0.699 | 0.13 | −0.35 | 0.71 | 0.37 | 0.663 | 0.515 |
| 40 | 0.695 | 0.26 | −0.58 | 1.32 | 0.76 | 0.664 | 1.074 |
| 50 | 0.703 | 0.41 | −0.74 | 1.91 | 1.25 | 0.665 | 1.744 |
| 75 | 0.736 | 0.87 | −0.77 | 3.17 | 2.78 | 0.670 | 3.707 |
| 100 | 0.762 | 1.42 | −0.51 | 4.21 | 4.55 | 0.679 | 5.853 |
| 125 | 0.778 | 1.97 | −0.11 | 5.08 | 6.32 | 0.693 | 7.955 |
| 150 | 0.789 | 2.48 | 0.31 | 5.80 | 7.96 | 0.710 | 9.897 |
| 200 | 0.800 | 3.37 | 1.14 | 6.90 | 10.74 | 0.757 | 13.180 |
| 250 | 0.807 | 4.06 | 1.85 | 7.66 | 12.91 | 0.817 | 15.712 |
| 300 | 0.812 | 4.59 | 2.43 | 8.20 | 14.55 | 0.886 | 17.633 |
| 350 | 0.815 | 5.00 | 2.88 | 8.59 | 15.80 | 0.962 | 19.089 |
| 400 | 0.817 | 5.31 | 3.23 | 8.87 | 16.75 | 1.043 | 20.199 |
| 450 | 0.819 | 5.55 | 3.50 | 9.09 | 17.48 | 1.129 | 21.057 |
| 500 | 0.820 | 5.74 | 3.72 | 9.25 | 18.04 | 1.218 | 21.730 |
| 600 | 0.821 | 6.00 | 4.03 | 9.48 | 18.85 | 1.402 | 22.697 |
| 700 | 0.822 | 6.18 | 4.23 | 9.62 | 19.37 | 1.594 | 23.344 |
| 800 | 0.823 | 6.30 | 4.37 | 9.72 | 19.73 | 1.789 | 23.802 |
| 900 | 0.824 | 6.38 | 4.47 | 9.79 | 19.99 | 1.988 | 24.140 |
| 1000 | 0.824 | 6.44 | 4.54 | 9.84 | 20.18 | 2.189 | 24.400 |

Under 30 K the mesh is too coarse for the few modes that count.

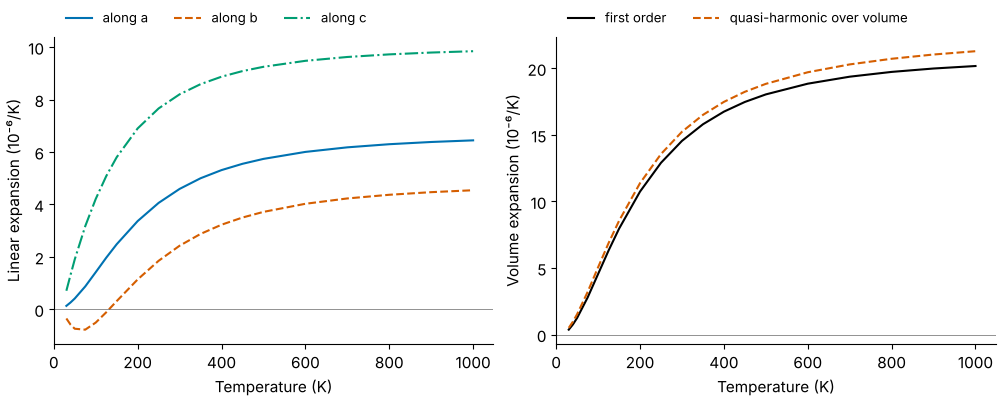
The coefficients of thermal expansion of F1, along the conventional cell's axes to first order (left) and of its volume (right). The quasi-harmonic curve ends where its least free energy leaves the volumes in the fit, or at 1,000 K.

### The quasi-harmonic approximation over volume

At each of these volumes the cell's shape and the atoms were relaxed in the static potential, and the phonons were calculated again. Energies are in meV per atom, the static one being measured from the static minimum.

| Change (%) | Volume (Å³/atom) | Static energy | Static pressure (GPa) | Lowest mode (THz) | Mean (THz) | Phonons' free energy at 0 K | 300 K | 600 K | 900 K | In the fit |
| --- | --- | --- | --- | --- | --- | --- | --- | --- | --- | --- |
| −3.5 | 11.499 | 6.66 | 5.287 | 0.47 | 13.162 | 81.65 | 61.67 | −9.22 | −115.60 | yes |
| −2.0 | 11.678 | 2.11 | 2.895 | 0.46 | 12.984 | 80.54 | 60.21 | −11.52 | −118.86 | yes |
| −1.0 | 11.797 | 0.52 | 1.407 | 0.46 | 12.869 | 79.83 | 59.27 | −12.99 | −120.94 | yes |
| 0.0 | 11.916 | 0.00 | 0.000 | 0.45 | 12.758 | 79.15 | 58.36 | −14.43 | −122.98 | yes |
| 1.0 | 12.036 | 0.50 | −1.324 | 0.44 | 12.652 | 78.49 | 57.48 | −15.83 | −124.97 | yes |
| 2.0 | 12.155 | 1.95 | −2.569 | 0.44 | 12.550 | 77.85 | 56.61 | −17.23 | −126.96 | yes |
| 3.5 | 12.333 | 5.79 | −4.272 | 0.42 | 12.401 | 76.93 | 55.26 | −19.43 | −130.11 | yes |
| 5.0 | 12.512 | 11.40 | −5.754 | 0.39 | 12.269 | 76.11 | 54.11 | −21.31 | −132.80 | yes |
| 7.0 | 12.751 | 21.23 | −7.403 | 0.39 | 12.112 | 75.14 | 52.68 | −23.69 | −136.22 | yes |
| 9.5 | 13.048 | 36.54 | −8.935 | 0.36 | 11.947 | 74.11 | 51.10 | −26.36 | −140.08 | yes |

The static energy is fitted by a third-order Birch–Murnaghan curve, which gives the calculated pressures within 0.20 GPa, and the phonons' free energy by a parabola, which misses it at 300 K by at most 0.063 meV per atom. Their sum F is least at the equilibrium volume. There B = V·∂²F/∂V², α = (∂s/∂V)/B with s the entropy, and Cp = Cv + T·V·B·α².

| T (K) | Volume (Å³/atom) | B (GPa) | α volume (10⁻⁶/K) | The same to first order | Cp (J/(K mol of atoms)) |
| --- | --- | --- | --- | --- | --- |
| 0 | 11.9904 | 135.4 | 0.0 | 0.0 | 0.000 |
| 50 | 11.9908 | 135.3 | 1.5 | 1.3 | 1.761 |
| 75 | 11.9916 | 135.3 | 3.2 | 2.8 | 3.738 |
| 100 | 11.9927 | 135.2 | 5.1 | 4.5 | 5.898 |
| 125 | 11.9943 | 135.0 | 6.9 | 6.3 | 8.010 |
| 150 | 11.9966 | 134.8 | 8.5 | 8.0 | 9.959 |
| 200 | 12.0028 | 134.4 | 11.4 | 10.7 | 13.250 |
| 250 | 12.0101 | 133.9 | 13.6 | 12.9 | 15.785 |
| 300 | 12.0191 | 133.3 | 15.2 | 14.6 | 17.706 |
| 350 | 12.0284 | 132.8 | 16.5 | 15.8 | 19.159 |
| 400 | 12.0388 | 132.2 | 17.5 | 16.7 | 20.266 |
| 450 | 12.0497 | 131.6 | 18.2 | 17.5 | 21.121 |
| 500 | 12.0605 | 131.1 | 18.8 | 18.0 | 21.789 |
| 600 | 12.0841 | 129.9 | 19.7 | 18.8 | 22.750 |
| 700 | 12.1081 | 128.8 | 20.3 | 19.4 | 23.393 |
| 800 | 12.1329 | 127.7 | 20.7 | 19.7 | 23.846 |
| 900 | 12.1585 | 126.5 | 21.0 | 20.0 | 24.180 |
| 1000 | 12.1840 | 125.4 | 21.3 | 20.2 | 24.437 |

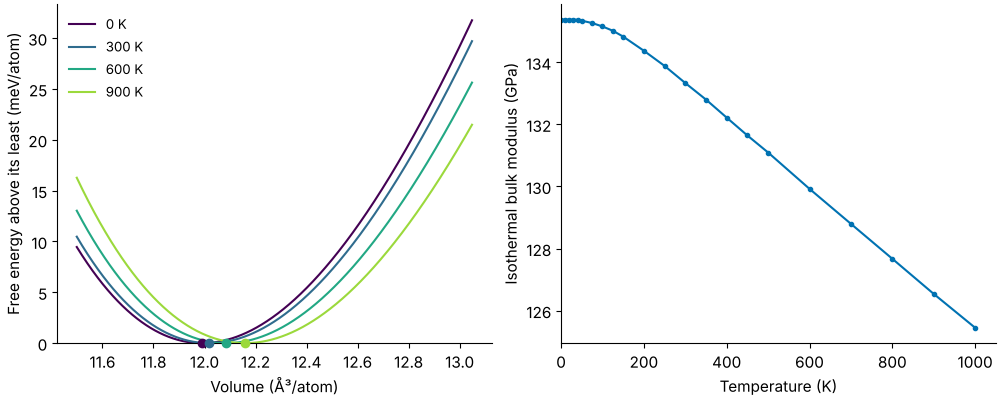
The fitted quasi-harmonic free energy of F1 against volume, each curve measured from its own lowest value, with a dot on each minimum that lies inside the range (left). The bulk modulus is the curvature at the minimum (right).

### Error bars

The first-order calculation was repeated with a supercell of 1400 atoms, a mesh of 6×6×4 and strains of ±1.0%. Its lowest mode is 0.68 THz. At 300 K the two runs give the following.

| Run | α along a (10⁻⁶/K) | along b | along c | α volume | γ = αBV/Cv | Static B (GPa) | Cp (J/(K mol of atoms)) | Entropy (J/(K mol of atoms)) |
| --- | --- | --- | --- | --- | --- | --- | --- | --- |
| Main | 4.59 | 2.43 | 8.20 | 14.55 | 0.81 | 136.51 | 17.63 | 15.83 |
| Repeated | 4.49 | 2.67 | 8.04 | 14.54 | 0.81 | 136.42 | 17.63 | 15.83 |

The fit over volume was repeated without an outer volume.

| Fit | B (GPa) | α volume (10⁻⁶/K) |
| --- | --- | --- |
| All volumes | 133.33 | 15.24 |
| Without the smallest | 135.71 | 15.10 |
| Without the largest | 132.49 | 15.32 |

| Value | Source | Arithmetic | Change |
| --- | --- | --- | --- |
| Volume expansion, first order (10⁻⁶/K) | supercell, mesh and strain | 14.54 − 14.55 | −0.01 |
| Volume expansion, first order (10⁻⁶/K) | the two theories | 15.24 − 14.55 | 0.69 |
| Volume expansion, quasi-harmonic over volume (10⁻⁶/K) | the two theories | 14.55 − 15.24 | −0.69 |
| Volume expansion, quasi-harmonic over volume (10⁻⁶/K) | the fit's range | 15.10 − 15.24 | −0.14 |
| Grüneisen parameter, αBV/Cv | supercell, mesh and strain | 0.81 − 0.81 | 0.00 |
| Grüneisen parameter, αBV/Cv | the two theories | 0.69 × 0.0558, which is BV/Cv in 10⁶ K | 0.04 |
| Cp (J/(K mol of atoms)) | supercell, mesh and strain | 17.63 − 17.63 | 0.00 |
| Cp (J/(K mol of atoms)) | the expansion's bar | 2 × 0.69/14.55 × 0.07, which is Cp − Cv | 0.01 |
| Vibrational entropy (J/(K mol of atoms)) | supercell, mesh and strain | 15.83 − 15.83 | 0.00 |
| Static bulk modulus (GPa) | supercell, mesh and strain | 136.42 − 136.51 | −0.09 |
| Bulk modulus, quasi-harmonic over volume (GPa) | the fit's range | 135.71 − 133.33 | 2.38 |

A value's bar is the root of the sum of the squares of its changes, and at least one in the last place that is printed.

## The polymorph's values

| At 300 K | Value | Error bar | The bar covers |
| --- | --- | --- | --- |
| Volume expansion, first order (10⁻⁶/K) | 14.6 | ±0.7 | supercell, mesh and strain; the two theories |
| Volume expansion, quasi-harmonic over volume (10⁻⁶/K) | 15.2 | ±0.7 | the two theories; the fit's range |
| Grüneisen parameter, αBV/Cv | 0.81 | ±0.04 | supercell, mesh and strain; the two theories |
| Cp (J/(K mol of atoms)) | 17.63 | ±0.01 | supercell, mesh and strain; the expansion's bar |
| Vibrational entropy (J/(K mol of atoms)) | 15.83 | ±0.01 | supercell, mesh and strain |
| Static bulk modulus (GPa) | 136.5 | ±0.1 | supercell, mesh and strain |
| Bulk modulus, quasi-harmonic over volume (GPa) | 133.3 | ±2.4 | the fit's range |
| Cp (J/(g K)) | 0.567 | ±0.001 | supercell, mesh and strain; the expansion's bar |
| Debye temperature of the hot limit, from the mean square frequency (K) | 896 | not calculated | nothing |

The linear expansion of F1 at 300 K, to first order and in 10⁻⁶/K, is:

| Run | Along a | Along b | Along c | Least principal value | Middle | Greatest |
| --- | --- | --- | --- | --- | --- | --- |
| Main | 4.6 | 2.4 | 8.2 | 0.3 | 5.6 | 8.7 |
| Repeated with other settings | 4.5 | 2.7 | 8.0 | 0.4 | 5.7 | 8.4 |

No bar covers anharmonicity beyond the quasi-harmonic level or the functional's error. The potential has no spins, so magnetic order, its heat capacity and its coupling to the lattice are left out. No separate long-range electric term is added to the phonons, so the splitting of longitudinal from transverse optical modes is missing at Γ and rough near it. Values above room temperature assume that the phase survives.
